# Isotope shifts of the vibrations: BaZn3Au5, polymorph S248

BaZn3Au5 is treated as an alloy, with no charges.

The modes are from r²SCAN+rVV10, in our DFT code. The log of the vibrations tells of the occupations.

Changing an isotope changes the masses and leaves the force constants alone, so the shifts show which atoms each line belongs to. The dynamical matrix was built again from the force constants that were calculated for the vibrations at Γ, with each of the elements below in turn given another mass, and modes were paired by the overlap of their eigenvectors. A star marks a pair whose squared overlap is under 0.7, where the new mass mixes neighbouring modes and the shift means little. The masses are physical constants.

| Element | Usual mass (amu) | Substituted mass (amu) |
| --- | --- | --- |
| Zn | 65.380 | 67.925 |
| Ba | 137.327 | 133.905 |

| cm⁻¹ | Symmetry | Zn's share (%), and shift with ⁶⁸Zn (cm⁻¹) | Ba's share (%), and shift with ¹³⁴Ba (cm⁻¹) |
| --- | --- | --- | --- |
| 32.1 | A | 16, -0.10 | 2, 0.01 |
| 34.6 | A | 8, -0.05 | 7, 0.03 |
| 38.5 | A | 8, -0.06 | 5, 0.02 |
| 42.3 | A | 11, -0.09 | 3, 0.02 |
| 43.2 | A | 13, -0.11 | 6, 0.03 |
| 45.8 | A | 8, -0.07 | 14, 0.08 |
| 49.2 | A | 12, -0.12 | 5, 0.03 |
| 51.1 | A | 5, -0.05 | 13, 0.08 |
| 52.9 | A | 6, -0.06 | 3, 0.02 |
| 54.6 | A | 9, -0.09 | 13, 0.09 |
| 56.4 | A | 5, -0.06 | 5, 0.04 |
| 60.6 | A | 12, -0.14 | 13, 0.09 |
| 61.2 | A | 2, -0.03 | 29, 0.23 |
| 64.5 | A | 13, -0.17 | 12, 0.09 |
| 66.4 | A | 3, -0.04 | 23, 0.20 |
| 69.6 | A | 12, -0.16 | 25, 0.22 |
| 72.5 | A | 11, -0.15 | 28, 0.25 |
| 73.0 | A | 6, -0.08 | 28, 0.27 |
| 75.3 | A | 17, -0.25 | 8, 0.07 |
| 77.0 | A | 13, -0.20 | 21, 0.20 |
| 82.5 | A | 8, -0.13 | 65, 0.68 |
| 84.0 | A | 17, -0.27 | 10, 0.11 |
| 87.2 | A | 15, -0.27 | 35, 0.35 |
| 89.8 | A | 10, -0.17 | 34, 0.43 |
| 92.8 | A | 10, -0.18 | 34, 0.40 |
| 94.7 | A | 24, -0.45 | 10, 0.13 |
| 98.5 | A | 18, -0.35 | 23, 0.28 |
| 101.8 | A | 26, -0.52 | 23, 0.28 |
| 103.3 | A | 14, -0.29 | 28, 0.38 |
| 105.5 | A | 30, -0.59 | 14, 0.21 |
| 109.8 | A | 29, -0.61 | 3, 0.04 |
| 115.2 | A | 41, -0.91 | 12, 0.19 |
| 117.7 | A | 52, -1.19 | 3, 0.04 |
| 119.6 | A | 67, -1.48 | 2, 0.03 |
| 124.0 | A | 51, -1.17 | 1, 0.02 |
| 133.2 | A | 79, -2.00 | 0, 0.01 |
| 137.1 | A | 40, -1.04 | 1, 0.01 |
| 140.9 | A | 68, -1.80 | 2, 0.03 |
| 145.3 | A | 64, -1.75 | 1, 0.01 |
| 150.1 | A | 63, -1.77 | 1, 0.02 |
| 152.8 | A | 75, -2.17 | 0, 0.01 |
| 156.1 | A | 64, -1.84 | 1, 0.01 |
| 166.0 | A | 77, -2.40 | 0, 0.00 |
| 175.7 | A | 62, -2.05 | 1, 0.01 |
| 182.5 | A | 75, -2.61 | 0, 0.01 |
| 183.4 | A | 78, -2.67 | 1, 0.02 |
| 186.7 | A | 81, -2.83 | 0, 0.01 |
| 202.1 | A | 75, -2.87 | 0, 0.00 |
| 203.5 | A | 77, -2.92 | 0, 0.00 |
| 231.9 | A | 89, -3.90 | 0, 0.00 |
| 235.9 | A | 88, -3.91 | 0, 0.00 |

For a small change of mass, or a mode that the element dominates, and unless the mode mixes with a near one of its own symmetry, a shift is close to ω[√(1 − s(1 − m/m′)) − 1], where m and m′ are the two masses and s is the element's share of the kinetic energy. That is exact for a diatomic molecule, and for any mode to first order in the change of mass. For the mode at 236 cm⁻¹ (A) with ⁶⁸Zn that is 235.9 × [√(1 − 0.879 × 0.0375) − 1] = -3.92 cm⁻¹, against -3.91 from the whole matrix. The shifts are harmonic, and leave out the change of volume and the disorder of a mixture of isotopes.

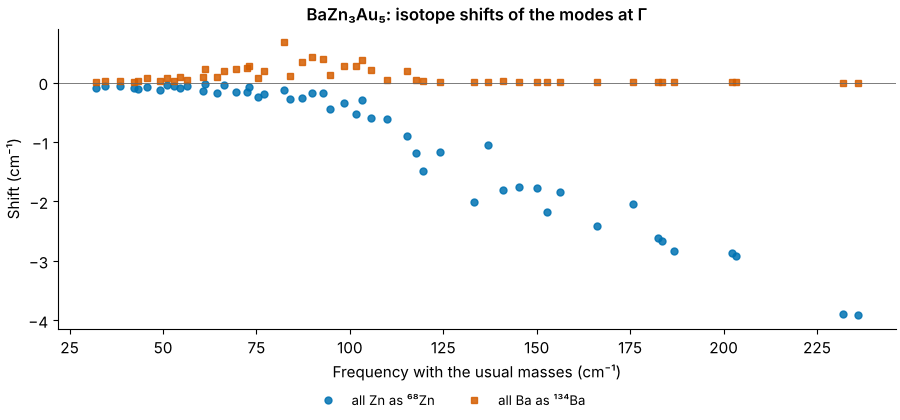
How far each real mode at Γ of polymorph S248 of BaZn3Au5 moves when all atoms of one element are given another isotope's mass.
